# Local structure and the atoms' vibrations: Ga2Ir3Pb3O12, polymorph F1

The nominal charges in Ga2Ir3Pb3O12 are Ga +3, Ir +4, Pb +2 and O -2.

The phonons here are calculated in the learned interatomic potential that was used for the structure search.

Total scattering and X-ray absorption fine structure see distances between atoms, blurred by vibration. Neighbours tend to move together, so the blur is less than their separate motions would give. For two atoms joined by the unit vector d, the mean square relative displacement is σ² = d·U₁·d + d·U₂·d − 2⟨(d·u₁)(d·u₂)⟩, where U is an atom's own mean square displacement and the last term is summed over all the phonons with their phases.

Polymorph F1's values are those of ordering F1-1 (P1, 20 atoms) alone. It stands for 100% of the weight at 300 K, which is its own and that of any other orderings that weren't calculated and are assigned to it. It is periodic, so disorder among the sites isn't included.

## Polymorph F1

The phonons are the learned potential's, from a supercell of 3440 atoms and a mesh of 10×10×8 wave vectors. Distances are those of its static structure, with no thermal expansion.

### Near contacts

Each row is a set of contacts that symmetry makes equal, in the first shell of its two elements. Two elements are listed if their shortest distance is within 1.25 times the larger of their nearest-neighbour distances. A shell ends at the widest gap in their distances that begins within 1.35 times the shortest. σ² is in Å². The last column is the share of the two atoms' separate motion at 300 K that their moving together removes.

| Pair | Length (Å) | In the primitive cell | σ² at 20 K | σ² at 100 K | σ² at 200 K | σ² at 300 K | σ² at 450 K | σ² at 600 K | Correlation |
| --- | --- | --- | --- | --- | --- | --- | --- | --- | --- |
| Ga–O | 1.880 | 1 | 0.0023 | 0.0023 | 0.0025 | 0.0029 | 0.0036 | 0.0045 | 60% |
| Ga–O | 1.898 | 1 | 0.0024 | 0.0025 | 0.0027 | 0.0032 | 0.0040 | 0.0050 | 59% |
| Ga–O | 1.903 | 1 | 0.0026 | 0.0027 | 0.0029 | 0.0034 | 0.0043 | 0.0053 | 60% |
| Ga–O | 1.922 | 1 | 0.0025 | 0.0026 | 0.0029 | 0.0034 | 0.0044 | 0.0055 | 56% |
| Ga–O | 1.944 | 1 | 0.0027 | 0.0028 | 0.0032 | 0.0038 | 0.0049 | 0.0062 | 53% |
| Ga–O | 1.959 | 1 | 0.0028 | 0.0028 | 0.0032 | 0.0039 | 0.0050 | 0.0063 | 53% |
| Ga–O | 1.974 | 1 | 0.0029 | 0.0031 | 0.0037 | 0.0045 | 0.0060 | 0.0077 | 53% |
| Ga–O | 2.000 | 1 | 0.0031 | 0.0032 | 0.0037 | 0.0046 | 0.0061 | 0.0078 | 45% |
| Ga–O | 2.063 | 1 | 0.0039 | 0.0042 | 0.0054 | 0.0071 | 0.0098 | 0.0127 | 39% |
| Ga–O | 2.071 | 1 | 0.0037 | 0.0040 | 0.0052 | 0.0067 | 0.0093 | 0.0121 | 30% |
| Ga–O | 2.179 | 1 | 0.0049 | 0.0060 | 0.0089 | 0.0122 | 0.0175 | 0.0229 | 1% |
| Ir–O | 1.931 | 1 | 0.0018 | 0.0018 | 0.0019 | 0.0022 | 0.0026 | 0.0032 | 61% |
| Ir–O | 1.939 | 1 | 0.0018 | 0.0018 | 0.0019 | 0.0022 | 0.0027 | 0.0032 | 61% |
| Ir–O | 1.985 | 1 | 0.0021 | 0.0021 | 0.0022 | 0.0025 | 0.0031 | 0.0038 | 65% |
| Ir–O | 1.985 | 1 | 0.0022 | 0.0022 | 0.0023 | 0.0026 | 0.0033 | 0.0041 | 69% |
| Ir–O | 1.986 | 1 | 0.0018 | 0.0019 | 0.0020 | 0.0023 | 0.0028 | 0.0034 | 58% |
| Ir–O | 1.988 | 1 | 0.0020 | 0.0020 | 0.0022 | 0.0025 | 0.0031 | 0.0038 | 61% |
| Ir–O | 1.997 | 1 | 0.0019 | 0.0019 | 0.0021 | 0.0024 | 0.0029 | 0.0036 | 57% |
| Ir–O | 2.017 | 1 | 0.0021 | 0.0021 | 0.0023 | 0.0027 | 0.0034 | 0.0042 | 58% |
| Ir–O | 2.017 | 1 | 0.0021 | 0.0022 | 0.0024 | 0.0027 | 0.0034 | 0.0042 | 58% |
| Ir–O | 2.033 | 1 | 0.0022 | 0.0023 | 0.0024 | 0.0028 | 0.0035 | 0.0043 | 68% |
| Ir–O | 2.033 | 1 | 0.0022 | 0.0023 | 0.0025 | 0.0029 | 0.0037 | 0.0046 | 56% |
| Ir–O | 2.036 | 1 | 0.0021 | 0.0022 | 0.0023 | 0.0026 | 0.0033 | 0.0040 | 63% |
| Ir–O | 2.045 | 1 | 0.0022 | 0.0022 | 0.0024 | 0.0027 | 0.0035 | 0.0043 | 56% |
| Ir–O | 2.045 | 1 | 0.0022 | 0.0022 | 0.0025 | 0.0029 | 0.0037 | 0.0046 | 53% |
| Ir–O | 2.046 | 1 | 0.0023 | 0.0024 | 0.0027 | 0.0031 | 0.0041 | 0.0051 | 54% |
| Ir–O | 2.054 | 1 | 0.0024 | 0.0025 | 0.0027 | 0.0033 | 0.0042 | 0.0053 | 58% |
| Ir–O | 2.081 | 1 | 0.0022 | 0.0023 | 0.0026 | 0.0031 | 0.0040 | 0.0050 | 52% |
| Pb–O | 2.185 | 1 | 0.0027 | 0.0028 | 0.0032 | 0.0039 | 0.0051 | 0.0065 | 65% |
| Pb–O | 2.246 | 1 | 0.0028 | 0.0029 | 0.0035 | 0.0044 | 0.0059 | 0.0075 | 54% |
| Pb–O | 2.282 | 1 | 0.0030 | 0.0034 | 0.0043 | 0.0055 | 0.0076 | 0.0098 | 36% |
| Pb–O | 2.283 | 1 | 0.0033 | 0.0036 | 0.0046 | 0.0059 | 0.0081 | 0.0105 | 43% |
| Pb–O | 2.295 | 1 | 0.0032 | 0.0035 | 0.0044 | 0.0057 | 0.0078 | 0.0101 | 44% |
| Pb–O | 2.297 | 1 | 0.0028 | 0.0031 | 0.0039 | 0.0050 | 0.0069 | 0.0088 | 43% |
| Pb–O | 2.300 | 1 | 0.0028 | 0.0032 | 0.0041 | 0.0053 | 0.0073 | 0.0094 | 40% |
| Pb–O | 2.355 | 1 | 0.0035 | 0.0039 | 0.0051 | 0.0066 | 0.0093 | 0.0120 | 41% |
| Pb–O | 2.363 | 1 | 0.0036 | 0.0041 | 0.0054 | 0.0071 | 0.0100 | 0.0130 | 40% |
| Pb–O | 2.392 | 1 | 0.0035 | 0.0040 | 0.0053 | 0.0070 | 0.0099 | 0.0128 | 35% |
| Pb–O | 2.431 | 1 | 0.0040 | 0.0048 | 0.0068 | 0.0091 | 0.0130 | 0.0170 | 28% |
| Pb–O | 2.489 | 1 | 0.0040 | 0.0049 | 0.0071 | 0.0096 | 0.0137 | 0.0179 | 28% |
| Pb–O | 2.504 | 1 | 0.0044 | 0.0052 | 0.0075 | 0.0102 | 0.0146 | 0.0191 | 22% |
| Pb–O | 2.534 | 1 | 0.0044 | 0.0053 | 0.0076 | 0.0104 | 0.0149 | 0.0196 | 21% |
| Pb–O | 2.577 | 1 | 0.0042 | 0.0054 | 0.0079 | 0.0108 | 0.0155 | 0.0203 | 21% |
| Pb–O | 2.611 | 1 | 0.0049 | 0.0062 | 0.0094 | 0.0130 | 0.0188 | 0.0248 | 14% |
| Pb–O | 2.627 | 1 | 0.0037 | 0.0046 | 0.0067 | 0.0091 | 0.0129 | 0.0169 | 20% |
| Pb–O | 2.650 | 1 | 0.0047 | 0.0062 | 0.0095 | 0.0132 | 0.0191 | 0.0251 | 8% |
| Pb–O | 2.683 | 1 | 0.0045 | 0.0060 | 0.0090 | 0.0125 | 0.0181 | 0.0238 | 8% |
| Ir–Pb | 2.634 | 1 | 0.0009 | 0.0011 | 0.0018 | 0.0025 | 0.0036 | 0.0048 | 61% |

Where a shell is narrow, a measurement sees its thermal σ² and the static variance of its lengths added together. By kind, and split at any gap of over 0.2 Å, these are:

| Pair | Contacts in the primitive cell | Mean length (Å) | Static variance (Å²) | Thermal σ² at 20 K (Å²) | At 300 K | Range of lengths (Å) | Range of σ² at 300 K |
| --- | --- | --- | --- | --- | --- | --- | --- |
| Ga–O | 11 | 1.981 | 0.0075 | 0.0031 | 0.0051 | 1.880 to 2.179 | 0.0029 to 0.0122 |
| Ir–O | 17 | 2.013 | 0.0015 | 0.0021 | 0.0027 | 1.931 to 2.081 | 0.0022 to 0.0033 |
| Pb–O | 19 | 2.427 | 0.0225 | 0.0037 | 0.0081 | 2.185 to 2.683 | 0.0039 to 0.0132 |
| Ir–Pb | 1 | 2.634 | 0.0000 | 0.0009 | 0.0025 | 2.634 to 2.634 | 0.0025 to 0.0025 |

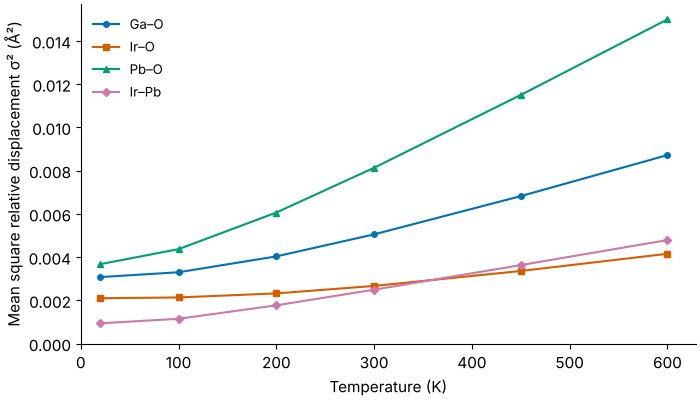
The mean σ² of each kind of near contact in F1. A stiff bond has a small value that rises slowly.

### Pair distribution

Every pair within 13.5 Å adds a Gaussian of variance σ² at its distance. With ρᵢⱼ(r) the pairs of two elements per Å and per atom, each counted from both of its atoms, ρ the atoms per Å³ and w an element's weight, G(r) = Σ wᵢ·wⱼ·ρᵢⱼ(r)/(⟨w⟩²·r) − 4πr·ρ. Here ρ = 1/12.042. For X-rays w is taken as the atomic number, and for neutrons it is the natural element's scattering length in pymatgen's table. At 300 K, in 1/Å²:

| r (Å) | X-rays | neutrons |
| --- | --- | --- |
| 1.20 | −1.25 | −1.25 |
| 1.30 | −1.36 | −1.36 |
| 1.40 | −1.46 | −1.46 |
| 1.50 | −1.57 | −1.57 |
| 1.60 | −1.67 | −1.67 |
| 1.70 | −1.77 | −1.77 |
| 1.80 | −1.77 | −1.53 |
| 1.90 | −0.65 | 1.36 |
| 2.00 | 1.44 | 5.34 |
| 2.10 | −0.64 | 1.03 |
| 2.20 | −1.42 | −0.75 |
| 2.30 | −1.09 | −0.24 |
| 2.40 | −1.52 | −0.81 |
| 2.50 | −1.73 | −0.64 |
| 2.60 | −0.40 | 0.19 |
| 2.70 | −1.47 | −0.22 |
| 2.80 | −2.61 | −0.98 |
| 2.90 | −2.79 | −1.13 |
| 3.00 | −2.14 | −0.73 |
| 3.10 | −0.60 | −0.63 |
| 3.20 | −0.68 | −1.08 |
| 3.30 | 0.07 | −0.97 |
| 3.40 | 4.41 | 0.41 |
| 3.50 | 7.40 | 1.45 |
| 3.60 | 11.07 | 3.41 |
| 3.70 | 7.26 | 2.84 |
| 3.80 | 3.70 | 2.20 |
| 3.90 | −0.11 | 1.34 |
| 4.00 | −1.97 | 0.47 |
| 4.10 | −2.72 | −0.59 |
| 4.20 | −3.18 | −1.33 |
| 4.30 | −3.00 | −0.63 |
| 4.40 | −2.21 | 0.43 |
| 4.50 | −1.71 | 0.14 |
| 4.60 | −1.72 | −1.10 |
| 4.70 | −1.46 | −1.79 |
| 4.80 | −1.65 | −2.40 |
| 4.90 | −1.60 | −2.16 |
| 5.00 | −1.33 | −1.31 |
| 5.10 | −1.96 | −0.45 |
| 5.20 | −1.51 | 0.54 |
| 5.30 | −0.45 | 0.94 |
| 5.40 | −0.87 | 0.90 |
| 5.50 | 0.50 | 1.49 |
| 5.60 | 3.01 | 1.41 |
| 5.70 | −0.17 | −0.96 |
| 5.80 | −0.80 | −1.30 |
| 5.90 | −0.50 | −0.62 |
| 6.00 | 0.24 | −0.22 |
| 6.10 | 1.18 | −0.16 |
| 6.20 | 4.76 | 1.36 |
| 6.30 | 6.00 | 2.51 |
| 6.40 | 2.86 | 1.85 |
| 6.50 | 0.50 | 0.63 |
| 6.60 | −0.53 | −0.46 |
| 6.70 | −1.72 | −1.37 |
| 6.80 | −2.32 | −1.42 |
| 6.90 | −2.55 | −1.05 |
| 7.00 | −2.59 | −0.75 |
| 7.10 | −2.45 | −0.36 |
| 7.20 | 0.96 | 1.24 |
| 7.30 | 2.24 | 1.49 |
| 7.40 | 1.61 | 0.66 |
| 7.50 | −0.05 | −0.33 |
| 7.60 | −0.48 | −0.36 |
| 7.70 | 2.14 | 1.18 |
| 7.80 | 1.22 | 0.89 |
| 7.90 | 1.21 | 0.51 |
| 8.00 | 0.44 | −0.05 |

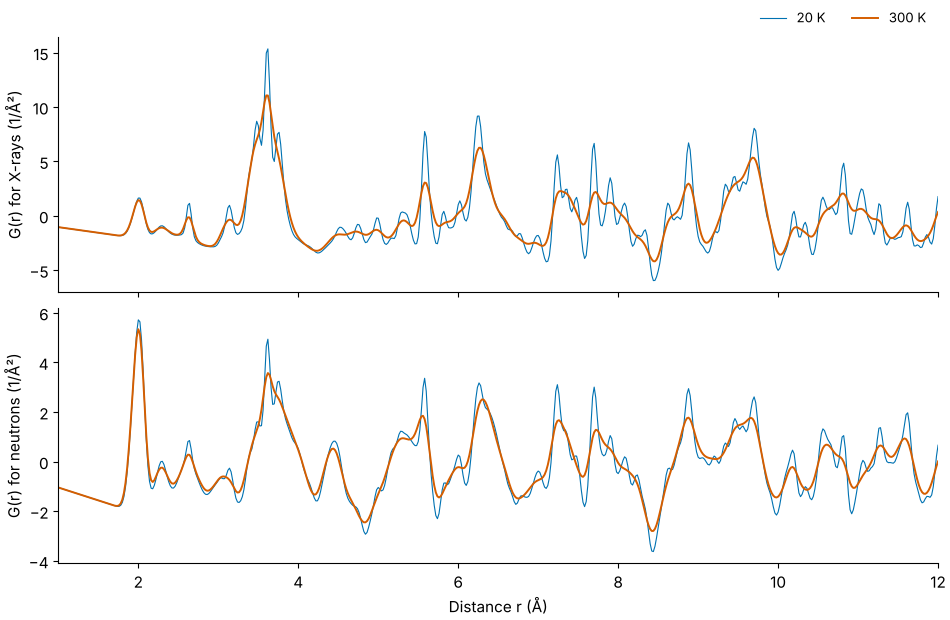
The reduced pair distribution function of F1 at 20 and 300 K, weighted for X-rays and for neutrons. The peaks' widths come from harmonic vibration alone, with no instrument's blur.

### Kinetic energies and isotopes

An atom's kinetic energy K is half of its share of every mode's energy, and its mean force constant is its mass times its mean square angular frequency. K exceeds the classical 3kT/2 by an amount that, when hot, goes as the force constant over the mass, so among one element's sites the stiffest draws the heavy isotopes most. Modes too soft to count elsewhere are given their classical energy here. For a nominal isotope one unit heavier than the element's mean mass m, whether or not it has one, ln β = (K/kT − 3/2)/(m + 1), to first order in the mass. For the first site below at 300 K that is (55.147/25.852 − 1.5)/(16.00 + 1) = 37.25×10⁻³. Between two phases at equilibrium the difference of their 1000 ln β is the vibrational part of the fractionation, per thousand. In the heaviest elements the nucleus's size matters more.

| Element | Atoms | Nearest neighbour (Å) | K at 20 K (meV) | K at 300 K | K at 600 K | Force constant (N/m) | 1000 ln β at 300 K | At 600 K |
| --- | --- | --- | --- | --- | --- | --- | --- | --- |
| O | 1 | 1.944 | 44.335 | 55.147 | 86.363 | 230 | 37.25 | 10.02 |
| O | 1 | 1.898 | 39.878 | 52.811 | 85.106 | 197 | 31.93 | 8.59 |
| O | 1 | 1.922 | 43.180 | 54.632 | 86.106 | 223 | 36.08 | 9.73 |
| O | 1 | 1.959 | 44.300 | 55.180 | 86.392 | 230 | 37.32 | 10.05 |
| O | 1 | 1.903 | 38.042 | 51.328 | 84.221 | 173 | 28.56 | 7.58 |
| O | 1 | 1.880 | 42.769 | 55.089 | 86.458 | 234 | 37.12 | 10.13 |
| O | 1 | 1.986 | 46.545 | 57.050 | 87.555 | 263 | 41.58 | 11.38 |
| O | 1 | 1.988 | 44.048 | 55.158 | 86.405 | 231 | 37.27 | 10.07 |
| O | 1 | 1.985 | 42.949 | 54.205 | 85.823 | 215 | 35.10 | 9.41 |
| O | 1 | 2.033 | 42.245 | 53.944 | 85.705 | 212 | 34.51 | 9.27 |
| O | 1 | 2.017 | 41.928 | 53.778 | 85.621 | 210 | 34.13 | 9.18 |
| O | 1 | 1.931 | 44.800 | 56.462 | 87.318 | 257 | 40.24 | 11.11 |
| Ga | 1 | 1.903 | 19.740 | 42.662 | 79.559 | 224 | 2.12 | 0.55 |
| Ga | 1 | 1.880 | 22.306 | 43.639 | 80.080 | 283 | 2.66 | 0.69 |
| Ir | 1 | 1.988 | 17.027 | 41.902 | 79.173 | 499 | 0.63 | 0.16 |
| Ir | 1 | 1.939 | 19.143 | 42.928 | 79.733 | 675 | 0.83 | 0.22 |
| Ir | 1 | 1.931 | 18.754 | 42.797 | 79.662 | 653 | 0.80 | 0.21 |
| Pb | 1 | 2.246 | 9.692 | 39.751 | 78.048 | 162 | 0.18 | 0.05 |
| Pb | 1 | 2.282 | 11.079 | 40.039 | 78.195 | 211 | 0.23 | 0.06 |
| Pb | 1 | 2.185 | 8.933 | 39.649 | 77.998 | 146 | 0.16 | 0.04 |

## Limits

The motion is harmonic, so the peaks are symmetric. These values have no error bar of their own. The potential has no spins, so magnetic order, its heat capacity and its coupling to the lattice are left out. No separate long-range electric term is added to the phonons, so the splitting of longitudinal from transverse optical modes is missing at Γ and rough near it. Neutrons are strongly absorbed by natural Ir, and that absorption is left out.
